# Thermoelectric transport: Ca5Mg4H14S2, polymorph F3

The bands are VASP's, in r²SCAN, with a Hubbard U where the polymorph has one.

The nominal charges in Ca5Mg4H14S2 are Ca +2, Mg +2, H -1 and S -2.

## Thermoelectric transport in Ca5Mg4H14S2 (F3)

The values are those of one ordering, F3-1, which stands for 64% of the polymorph at 300 K. The other orderings are left out, and so is the scattering by disorder. The bands, and any rates of scattering, are those of the calculation of the carriers.

### From the bands alone

The Seebeck coefficient S is the mean entropy that a carrier takes with it, over its charge. It depends on how the time between collisions changes with energy, and not on its size, so with few carriers, all of one kind, the bands nearly settle it. Rigid bands are filled to each doping. Two simple models show how much it hangs on the scattering: one time for all carriers, and a rate in proportion to the density of states, as sound waves give. σ/τ is the conductivity for each second of that one time. A mean S is tr(σS)/tr σ, in which each direction counts by its conductivity, so off-diagonal terms can put it outside the three entries shown. The second model's rate can turn the sign of S, which is that model's doing and no prediction. Where heat excites about as many carriers as the doping gives, electrons and holes cancel in S, which then hangs on the gap and on the ratio of their times.

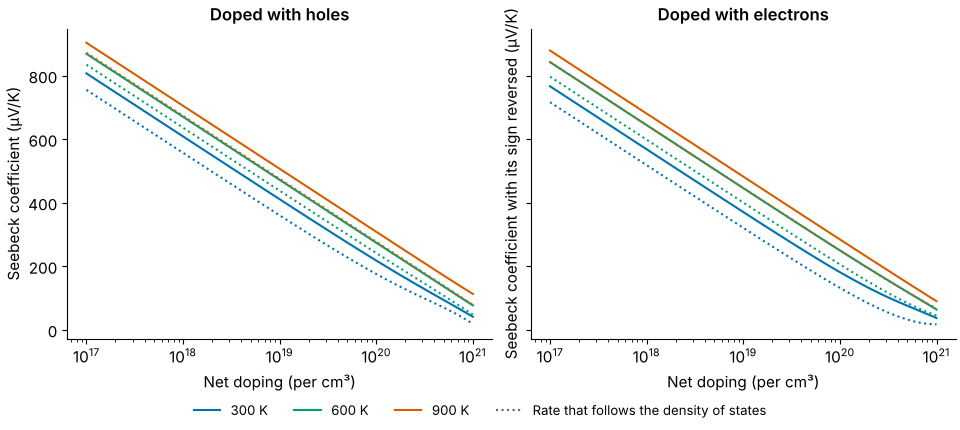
The Seebeck coefficient of Ca5Mg4H14S2 (F3) from its bands alone, for grains side by side. Solid lines give every carrier the same time between collisions, and dotted ones a rate of scattering in proportion to the density of states.

With holes, BoltzTraP2's sums give the following, with S in μV/K:

| T (K) | Net doping per cm³ | Fermi level into the band (eV) | S xx | S yy | S zz | Mean S | Mean S in the second model | σ/τ (S/(m s)) |
| --- | --- | --- | --- | --- | --- | --- | --- | --- |
| 300 | 10¹⁷ | −0.182 | +815 | +798 | +807 | +807 | +755 | 1.56×10¹⁵ |
| 300 | 3×10¹⁷ | −0.153 | +720 | +703 | +713 | +713 | +661 | 4.68×10¹⁵ |
| 300 | 10¹⁸ | −0.122 | +617 | +600 | +609 | +609 | +557 | 1.56×10¹⁶ |
| 300 | 3×10¹⁸ | −0.093 | +522 | +505 | +514 | +514 | +463 | 4.68×10¹⁶ |
| 300 | 10¹⁹ | −0.062 | +419 | +402 | +411 | +411 | +360 | 1.55×10¹⁷ |
| 300 | 3×10¹⁹ | −0.032 | +325 | +310 | +317 | +318 | +269 | 4.62×10¹⁷ |
| 300 | 10²⁰ | +0.004 | +224 | +214 | +217 | +218 | +176 | 1.50×10¹⁸ |
| 300 | 3×10²⁰ | +0.046 | +134 | +136 | +128 | +132 | +102 | 4.16×10¹⁸ |
| 300 | 10²¹ | +0.123 | +34 | +53 | +37 | +41 | +19 | 1.06×10¹⁹ |
| 600 | 10¹⁷ | −0.420 | +869 | +874 | +866 | +869 | +835 | 1.16×10¹⁵ |
| 600 | 3×10¹⁷ | −0.364 | +774 | +780 | +771 | +774 | +740 | 3.48×10¹⁵ |
| 600 | 10¹⁸ | −0.301 | +670 | +676 | +667 | +671 | +636 | 1.16×10¹⁶ |
| 600 | 3×10¹⁸ | −0.244 | +576 | +581 | +573 | +576 | +542 | 3.48×10¹⁶ |
| 600 | 10¹⁹ | −0.182 | +472 | +478 | +469 | +472 | +438 | 1.16×10¹⁷ |
| 600 | 3×10¹⁹ | −0.124 | +377 | +383 | +374 | +378 | +344 | 3.45×10¹⁷ |
| 600 | 10²⁰ | −0.058 | +273 | +281 | +271 | +274 | +242 | 1.12×10¹⁸ |
| 600 | 3×10²⁰ | +0.009 | +178 | +188 | +176 | +180 | +150 | 3.14×10¹⁸ |
| 600 | 10²¹ | +0.104 | +72 | +88 | +73 | +77 | +48 | 8.04×10¹⁸ |
| 900 | 10¹⁷ | −0.681 | +903 | +913 | +899 | +904 | +872 | 8.52×10¹⁴ |
| 900 | 3×10¹⁷ | −0.595 | +809 | +818 | +805 | +809 | +777 | 2.56×10¹⁵ |
| 900 | 10¹⁸ | −0.502 | +705 | +715 | +701 | +705 | +674 | 8.52×10¹⁵ |
| 900 | 3×10¹⁸ | −0.417 | +610 | +620 | +606 | +611 | +579 | 2.55×10¹⁶ |
| 900 | 10¹⁹ | −0.323 | +507 | +516 | +502 | +507 | +475 | 8.49×10¹⁶ |
| 900 | 3×10¹⁹ | −0.237 | +412 | +422 | +408 | +412 | +381 | 2.53×10¹⁷ |
| 900 | 10²⁰ | −0.141 | +308 | +318 | +304 | +309 | +277 | 8.26×10¹⁷ |
| 900 | 3×10²⁰ | −0.048 | +214 | +225 | +209 | +214 | +183 | 2.33×10¹⁸ |
| 900 | 10²¹ | +0.072 | +113 | +125 | +107 | +113 | +79 | 6.23×10¹⁸ |

With four different tenths of the k-points left out of the fit, the mean S at 300 K and 10¹⁹ holes per cm³ is +410.7, +410.5, +409.9 and +413.2.

With electrons, BoltzTraP2's sums give the following, with S in μV/K:

| T (K) | Net doping per cm³ | Fermi level into the band (eV) | S xx | S yy | S zz | Mean S | Mean S in the second model | σ/τ (S/(m s)) |
| --- | --- | --- | --- | --- | --- | --- | --- | --- |
| 300 | 10¹⁷ | −0.172 | −768 | −784 | −758 | −767 | −717 | 1.98×10¹⁵ |
| 300 | 3×10¹⁷ | −0.144 | −673 | −689 | −663 | −672 | −622 | 5.95×10¹⁵ |
| 300 | 10¹⁸ | −0.112 | −569 | −585 | −559 | −568 | −518 | 1.98×10¹⁶ |
| 300 | 3×10¹⁸ | −0.084 | −475 | −491 | −465 | −474 | −424 | 5.94×10¹⁶ |
| 300 | 10¹⁹ | −0.052 | −372 | −388 | −362 | −371 | −321 | 1.97×10¹⁷ |
| 300 | 3×10¹⁹ | −0.021 | −279 | −296 | −269 | −278 | −228 | 5.84×10¹⁷ |
| 300 | 10²⁰ | +0.018 | −181 | −200 | −173 | −181 | −132 | 1.86×10¹⁸ |
| 300 | 3×10²⁰ | +0.067 | −99 | −128 | −102 | −105 | −57 | 4.92×10¹⁸ |
| 300 | 10²¹ | +0.151 | −18 | −68 | −41 | −37 | −17 | 1.12×10¹⁹ |
| 600 | 10¹⁷ | −0.401 | −833 | −873 | −842 | −843 | −797 | 1.47×10¹⁵ |
| 600 | 3×10¹⁷ | −0.344 | −738 | −778 | −748 | −748 | −702 | 4.40×10¹⁵ |
| 600 | 10¹⁸ | −0.282 | −635 | −674 | −644 | −644 | −599 | 1.47×10¹⁶ |
| 600 | 3×10¹⁸ | −0.225 | −540 | −580 | −549 | −550 | −504 | 4.39×10¹⁶ |
| 600 | 10¹⁹ | −0.162 | −436 | −476 | −446 | −446 | −401 | 1.46×10¹⁷ |
| 600 | 3×10¹⁹ | −0.104 | −342 | −382 | −352 | −352 | −307 | 4.33×10¹⁷ |
| 600 | 10²⁰ | −0.037 | −239 | −280 | −251 | −250 | −206 | 1.39×10¹⁸ |
| 600 | 3×10²⁰ | +0.034 | −146 | −191 | −163 | −160 | −120 | 3.80×10¹⁸ |
| 600 | 10²¹ | +0.139 | −44 | −92 | −74 | −64 | −45 | 9.24×10¹⁸ |
| 900 | 10¹⁷ | −0.652 | −865 | −905 | −893 | −879 | −843 | 1.11×10¹⁵ |
| 900 | 3×10¹⁷ | −0.567 | −771 | −811 | −798 | −785 | −749 | 3.33×10¹⁵ |
| 900 | 10¹⁸ | −0.473 | −667 | −707 | −694 | −681 | −645 | 1.11×10¹⁶ |
| 900 | 3×10¹⁸ | −0.388 | −572 | −612 | −600 | −586 | −550 | 3.32×10¹⁶ |
| 900 | 10¹⁹ | −0.294 | −469 | −508 | −496 | −482 | −447 | 1.10×10¹⁷ |
| 900 | 3×10¹⁹ | −0.208 | −374 | −414 | −402 | −388 | −352 | 3.29×10¹⁷ |
| 900 | 10²⁰ | −0.111 | −270 | −310 | −300 | −285 | −250 | 1.07×10¹⁸ |
| 900 | 3×10²⁰ | −0.014 | −175 | −216 | −209 | −191 | −159 | 2.96×10¹⁸ |
| 900 | 10²¹ | +0.117 | −71 | −108 | −121 | −90 | −67 | 7.58×10¹⁸ |

With four different tenths of the k-points left out of the fit, the mean S at 300 K and 10¹⁹ electrons per cm³ is −370.9, −370.7, −370.5 and −370.4.

### Limits

The error bar on a Seebeck coefficient from the bands alone is its largest change when a tenth of the k-points is left out of the fit. That covers the sampling alone, and not the functional or the model. Along [−1 1 2] the electrons' mass is over 3, so their motion that way would be by hopping, and band transport's values along it aren't to be believed. No power factor is given. It would need the static permittivity and the elastic constants of this cell from DFT. The bands are taken as rigid, and as they are at 0 K. Whether the crystal can be doped so far, or survives these temperatures, isn't decided here.
